# Inelastic neutron scattering: Na3LiGa2Cu3Ag3I12, polymorph S123

The nominal charges in Na3LiGa2Cu3Ag3I12 are Na +1, Li +1, Ga +1, Cu +1, Ag +1 and I -1.

The phonons here are calculated in the learned interatomic potential that was used for the structure search.

A neutron that creates a phonon loses that phonon's energy, so the scattering at each momentum transfer Q maps the spectrum. For one mode of angular frequency ω and eigenvector e, the strength is |Σ b·exp(−Q·U·Q/2)·(Q·e)/√m|²·(n + 1)·ħ/(2ω). Σ runs over the primitive cell's N atoms, b is the natural element's coherent scattering length in pymatgen's table, U the atom's mean square displacement, m its mass and n the mode's occupation. The dynamical matrix is taken at Q with the atoms' positions in its phases, so e already holds the phase factor through which the atoms interfere. S(Q, E) is the sum of the strengths in an energy bin, averaged over the directions of Q, and divided by N and by the bin's width. Modes under 0.1 THz are left out.

## Polymorph S123

The phonons are the learned potential's, from a supercell of 1344 atoms. In each of 40 shells of Q, 0.25 1/Å thick, 100 vectors were drawn at random. The table gives S(Q, E) in thousandths of fm² per meV and atom, averaged over ranges of Q in 1/Å. Empty rows are skipped. Below the optical modes the scattering comes from few of the vectors, and is the least sure. Warming fills the low modes, but its thermal factor also weakens every one-phonon line, so the warm spectrum can lie under the cold one at high energies.

| Energy (meV) | 20 K, Q 0 to 2 | 20 K, Q 2 to 4 | 20 K, Q 4 to 6 | 20 K, Q 6 to 8 | 20 K, Q 8 to 10 | 300 K, Q 2 to 10 |
| --- | --- | --- | --- | --- | --- | --- |
| 0.0 to 0.8 | 0.4 | 12.9 | 4.2 | 13.3 | 80.3 | 78.2 |
| 0.8 to 1.5 | 2.6 | 18.6 | 82.0 | 133.6 | 195.7 | 328.8 |
| 1.5 to 2.3 | 3.6 | 35.8 | 91.9 | 202.2 | 206.3 | 348.1 |
| 2.3 to 3.1 | 9.6 | 108.4 | 271.2 | 508.1 | 737.9 | 718.5 |
| 3.1 to 3.9 | 14.4 | 167.3 | 441.6 | 778.5 | 1099.2 | 962.3 |
| 3.9 to 4.6 | 11.8 | 149.1 | 378.3 | 655.0 | 916.3 | 760.0 |
| 4.6 to 5.4 | 11.2 | 139.8 | 346.6 | 589.7 | 857.5 | 675.2 |
| 5.4 to 6.2 | 8.8 | 96.4 | 250.4 | 421.7 | 629.6 | 442.6 |
| 6.2 to 6.9 | 8.4 | 79.5 | 212.6 | 356.3 | 520.3 | 364.1 |
| 6.9 to 7.7 | 8.2 | 60.0 | 157.1 | 280.6 | 409.5 | 255.6 |
| 7.7 to 8.5 | 4.7 | 37.1 | 91.5 | 162.3 | 231.9 | 136.4 |
| 8.5 to 9.2 | 6.1 | 43.5 | 110.4 | 185.8 | 263.3 | 137.5 |
| 9.2 to 10.0 | 5.3 | 32.1 | 80.6 | 141.1 | 202.3 | 92.3 |
| 10.0 to 10.8 | 3.8 | 24.6 | 64.9 | 105.2 | 159.9 | 69.9 |
| 10.8 to 11.6 | 4.4 | 28.8 | 73.3 | 127.4 | 182.7 | 79.3 |
| 11.6 to 12.3 | 4.1 | 27.9 | 66.5 | 112.1 | 175.4 | 68.5 |
| 12.3 to 13.1 | 4.3 | 27.8 | 67.9 | 117.2 | 163.7 | 62.9 |
| 13.1 to 13.9 | 2.6 | 15.8 | 40.6 | 69.4 | 99.9 | 33.2 |
| 13.9 to 14.6 | 1.7 | 7.8 | 20.2 | 36.7 | 53.2 | 19.8 |
| 14.6 to 15.4 | 3.2 | 16.7 | 42.4 | 73.0 | 113.7 | 38.4 |
| 15.4 to 16.2 | 7.2 | 34.4 | 90.8 | 161.1 | 219.9 | 78.1 |
| 16.2 to 16.9 | 10.5 | 53.4 | 131.9 | 233.3 | 352.5 | 116.0 |
| 16.9 to 17.7 | 10.7 | 52.3 | 126.2 | 228.0 | 320.1 | 109.2 |
| 17.7 to 18.5 | 5.7 | 30.4 | 75.6 | 131.4 | 190.1 | 62.2 |
| 18.5 to 19.3 | 3.6 | 17.1 | 43.5 | 85.5 | 110.4 | 33.6 |
| 19.3 to 20.0 | 0.7 | 5.6 | 12.9 | 22.3 | 30.1 | 9.7 |
| 20.0 to 20.8 | 0.8 | 5.0 | 11.7 | 21.6 | 24.0 | 8.4 |
| 20.8 to 21.6 | 0.3 | 2.7 | 6.4 | 9.3 | 11.1 | 3.9 |
| 21.6 to 22.3 | 0.2 | 2.2 | 4.2 | 7.7 | 10.4 | 2.8 |
| 22.3 to 23.1 | 0.1 | 1.0 | 2.0 | 3.0 | 4.2 | 1.0 |
| 23.1 to 23.9 | 0.2 | 1.7 | 3.4 | 5.6 | 5.2 | 1.6 |
| 23.9 to 24.6 | 0.2 | 1.4 | 3.3 | 4.2 | 3.9 | 1.3 |
| 24.6 to 25.4 | 0.2 | 0.9 | 2.4 | 3.8 | 3.6 | 1.0 |
| 25.4 to 26.2 | 0.2 | 1.2 | 2.9 | 3.8 | 4.0 | 1.1 |
| 26.2 to 27.0 | 0.3 | 1.9 | 4.3 | 5.7 | 6.1 | 1.7 |
| 27.0 to 27.7 | 0.2 | 1.2 | 2.9 | 3.7 | 4.4 | 1.1 |
| 27.7 to 28.5 | 0.2 | 1.6 | 3.6 | 4.4 | 5.5 | 1.4 |
| 28.5 to 29.3 | 0.3 | 2.2 | 4.8 | 6.4 | 7.5 | 1.9 |
| 29.3 to 30.0 | 0.1 | 0.8 | 1.7 | 3.0 | 2.6 | 0.7 |

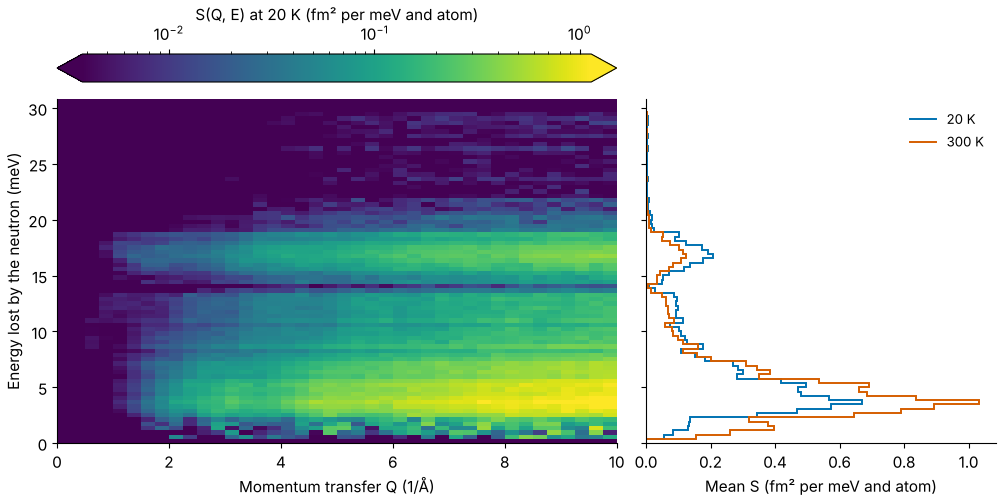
The coherent one-phonon scattering by a powder of S123 at 20 K (left, on a logarithmic scale), and its mean over Q from 2 to 10 1/Å at two temperatures (right). The speckle comes from sampling 100 vectors in each shell of Q.

These are the peaks of the mean spectrum at 20 K. A peak is a bin, 0.39 meV wide, that stands over three combined standard errors above the dip between it and any higher one. The search starts after the first bin that lies wholly above 0.1 THz, and at most the ten highest are listed.

| Energy (meV) | THz | S (fm² per meV and atom) | Standard error of S over ten batches of directions |
| --- | --- | --- | --- |
| 3.7 | 0.88 | 0.6692 | ±0.0064 |
| 8.7 | 2.09 | 0.1759 | ±0.0016 |
| 11.0 | 2.65 | 0.1133 | ±0.0023 |
| 16.8 | 4.05 | 0.2083 | ±0.0036 |
| 18.7 | 4.52 | 0.1023 | ±0.0023 |
| 23.7 | 5.73 | 0.0050 | ±0.0002 |
| 26.4 | 6.38 | 0.0060 | ±0.0003 |
| 29.1 | 7.03 | 0.0054 | ±0.0003 |

## Limits

As a test, six supercells were drawn from the harmonic phonons' own distribution of displacements, with zero-point motion. This is the rms force that the harmonic constants miss in them, as a share of the whole, at the first of 100, 300 and 600 K where it passes 40%. The test's supercell is smaller than the phonons', and has harmonic constants of its own. A large share need not shift an element's mean frequency much.

| T (K) | All atoms of S123 | Li | Na | Cu | Ga | Ag | I |
| --- | --- | --- | --- | --- | --- | --- | --- |
| 300 | 51% | 59% | 41% | 55% | 58% | 62% | 48% |

The bars cover the sampling alone. Incoherent scattering, absorption, scattering by several phonons and the modes' widths are left out, as is which Q and E an instrument can reach. For these phonons DFT's structure of S123 was relaxed afresh in the learned potential, which changed it by 0.2% in volume and up to 0.38 Å in an atom's place. The phonons are those of the result, which can differ from the search's structure too. In S123 51% of the rms force at 300 K isn't harmonic, so its values at that temperature and above are rough. No separate long-range electric term is added to the phonons, so the splitting of longitudinal from transverse optical modes is missing at Γ and rough near it.
